# Thermoelectric transport: CrGaPRu3O9, polymorph F2

The bands are VASP's, in r²SCAN, with a Hubbard U where the polymorph has one.

The nominal charges in CrGaPRu3O9 are Cr +3, Ga +3, P +3, Ru +3 and O -2.

## Thermoelectric transport in CrGaPRu3O9 (F2)

The values are those of one ordering, F2-1, which stands for 97% of the polymorph at 300 K. The other orderings are left out, and so is the scattering by disorder. The bands, and any rates of scattering, are those of the calculation of the carriers.

### From the bands alone

The Seebeck coefficient S is the mean entropy that a carrier takes with it, over its charge. It depends on how the time between collisions changes with energy, and not on its size, so with few carriers, all of one kind, the bands nearly settle it. Rigid bands are filled to each doping. Two simple models show how much it hangs on the scattering: one time for all carriers, and a rate in proportion to the density of states, as sound waves give. σ/τ is the conductivity for each second of that one time. A mean S is tr(σS)/tr σ, in which each direction counts by its conductivity, so off-diagonal terms can put it outside the three entries shown. The second model's rate can turn the sign of S, which is that model's doing and no prediction. Where heat excites about as many carriers as the doping gives, electrons and holes cancel in S, which then hangs on the gap and on the ratio of their times.

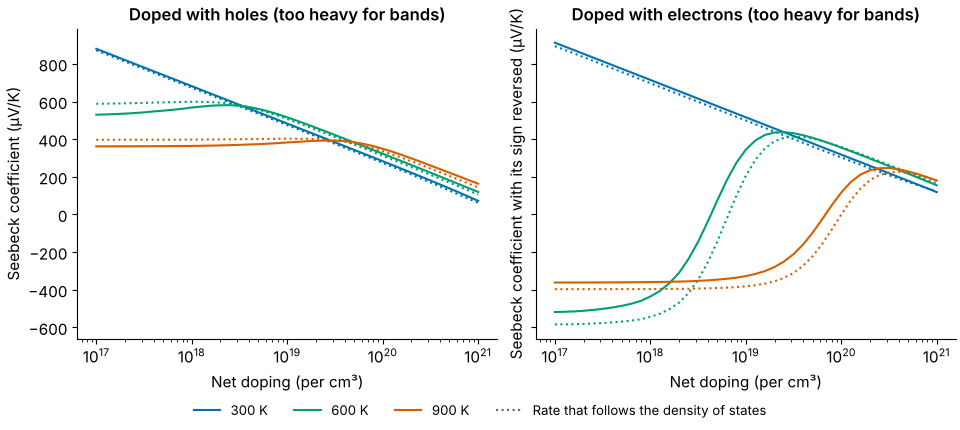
The Seebeck coefficient of CrGaPRu3O9 (F2) from its bands alone, for grains side by side. Solid lines give every carrier the same time between collisions, and dotted ones a rate of scattering in proportion to the density of states. Where the carriers are too heavy for bands, the values are only formal.

With holes, which are too heavy for band transport, so that these are formal values, BoltzTraP2's sums give the following, with S in μV/K:

| T (K) | Net doping per cm³ | Fermi level into the band (eV) | S xx | S yy | S zz | Mean S | Mean S in the second model | σ/τ (S/(m s)) |
| --- | --- | --- | --- | --- | --- | --- | --- | --- |
| 300 | 10¹⁷ | −0.223 | +911 | +890 | +887 | +880 | +872 | 4.62×10¹⁴ |
| 300 | 3×10¹⁷ | −0.194 | +817 | +796 | +792 | +785 | +777 | 1.39×10¹⁵ |
| 300 | 10¹⁸ | −0.163 | +713 | +692 | +689 | +682 | +673 | 4.62×10¹⁵ |
| 300 | 3×10¹⁸ | −0.135 | +618 | +597 | +594 | +587 | +579 | 1.39×10¹⁶ |
| 300 | 10¹⁹ | −0.104 | +515 | +494 | +490 | +483 | +475 | 4.61×10¹⁶ |
| 300 | 3×10¹⁹ | −0.075 | +421 | +399 | +396 | +388 | +380 | 1.38×10¹⁷ |
| 300 | 10²⁰ | −0.042 | +318 | +297 | +293 | +283 | +274 | 4.52×10¹⁷ |
| 300 | 3×10²⁰ | −0.009 | +224 | +205 | +201 | +185 | +175 | 1.28×10¹⁸ |
| 300 | 10²¹ | +0.037 | +107 | +113 | +107 | +72 | +62 | 3.34×10¹⁸ |
| 600 | 10¹⁷ | −0.346 | −330 | +189 | +98 | +530 | +588 | 4.70×10¹⁵ |
| 600 | 3×10¹⁷ | −0.342 | −300 | +208 | +119 | +542 | +592 | 4.95×10¹⁵ |
| 600 | 10¹⁸ | −0.331 | −185 | +275 | +196 | +568 | +599 | 5.98×10¹⁵ |
| 600 | 3×10¹⁸ | −0.302 | +135 | +429 | +379 | +578 | +582 | 9.90×10¹⁵ |
| 600 | 10¹⁹ | −0.249 | +462 | +540 | +521 | +516 | +507 | 2.73×10¹⁶ |
| 600 | 3×10¹⁹ | −0.192 | +453 | +484 | +471 | +427 | +416 | 7.96×10¹⁶ |
| 600 | 10²⁰ | −0.129 | +359 | +386 | +373 | +323 | +312 | 2.60×10¹⁷ |
| 600 | 3×10²⁰ | −0.069 | +265 | +293 | +280 | +227 | +215 | 7.38×10¹⁷ |
| 600 | 10²¹ | +0.007 | +160 | +193 | +178 | +120 | +106 | 2.01×10¹⁸ |
| 900 | 10¹⁷ | −0.346 | −194 | +166 | +146 | +362 | +397 | 4.73×10¹⁶ |
| 900 | 3×10¹⁷ | −0.345 | −193 | +167 | +147 | +362 | +397 | 4.74×10¹⁶ |
| 900 | 10¹⁸ | −0.344 | −188 | +170 | +151 | +364 | +398 | 4.80×10¹⁶ |
| 900 | 3×10¹⁸ | −0.341 | −175 | +181 | +162 | +370 | +400 | 4.95×10¹⁶ |
| 900 | 10¹⁹ | −0.330 | −125 | +216 | +197 | +383 | +403 | 5.57×10¹⁶ |
| 900 | 3×10¹⁹ | −0.299 | +25 | +299 | +282 | +393 | +395 | 7.80×10¹⁶ |
| 900 | 10²⁰ | −0.229 | +271 | +374 | +360 | +349 | +337 | 1.82×10¹⁷ |
| 900 | 3×10²⁰ | −0.144 | +283 | +322 | +309 | +265 | +249 | 4.99×10¹⁷ |
| 900 | 10²¹ | −0.039 | +195 | +225 | +212 | +164 | +144 | 1.43×10¹⁸ |

With four different tenths of the k-points left out of the fit, the mean S at 300 K and 10¹⁹ holes per cm³ is +480.8, +480.9, +479.2 and +481.2.

With electrons, which are too heavy for band transport, so that these are formal values, BoltzTraP2's sums give the following, with S in μV/K:

| T (K) | Net doping per cm³ | Fermi level into the band (eV) | S xx | S yy | S zz | Mean S | Mean S in the second model | σ/τ (S/(m s)) |
| --- | --- | --- | --- | --- | --- | --- | --- | --- |
| 300 | 10¹⁷ | −0.235 | −898 | −906 | −927 | −912 | −894 | 6.02×10¹³ |
| 300 | 3×10¹⁷ | −0.207 | −803 | −813 | −833 | −818 | −801 | 1.80×10¹⁴ |
| 300 | 10¹⁸ | −0.176 | −699 | −709 | −730 | −715 | −698 | 6.01×10¹⁴ |
| 300 | 3×10¹⁸ | −0.147 | −605 | −614 | −635 | −620 | −603 | 1.80×10¹⁵ |
| 300 | 10¹⁹ | −0.116 | −501 | −511 | −531 | −516 | −499 | 6.00×10¹⁵ |
| 300 | 3×10¹⁹ | −0.088 | −406 | −416 | −437 | −422 | −405 | 1.79×10¹⁶ |
| 300 | 10²⁰ | −0.056 | −302 | −312 | −333 | −318 | −303 | 5.83×10¹⁶ |
| 300 | 3×10²⁰ | −0.025 | −207 | −218 | −237 | −223 | −213 | 1.65×10¹⁷ |
| 300 | 10²¹ | +0.013 | −100 | −113 | −126 | −119 | −124 | 4.53×10¹⁷ |
| 600 | 10¹⁷ | −0.369 | −355 | +173 | +80 | +518 | +584 | 4.46×10¹⁵ |
| 600 | 3×10¹⁷ | −0.366 | −380 | +155 | +61 | +503 | +577 | 4.26×10¹⁵ |
| 600 | 10¹⁸ | −0.354 | −447 | +99 | +2 | +435 | +543 | 3.66×10¹⁵ |
| 600 | 3×10¹⁸ | −0.326 | −524 | −37 | −124 | +168 | +365 | 2.94×10¹⁵ |
| 600 | 10¹⁹ | −0.272 | −516 | −344 | −372 | −344 | −205 | 4.08×10¹⁵ |
| 600 | 3×10¹⁹ | −0.216 | −441 | −435 | −432 | −434 | −414 | 1.04×10¹⁶ |
| 600 | 10²⁰ | −0.153 | −340 | −361 | −352 | −355 | −358 | 3.34×10¹⁶ |
| 600 | 3×10²⁰ | −0.094 | −244 | −269 | −258 | −262 | −268 | 9.66×10¹⁶ |
| 600 | 10²¹ | −0.022 | −135 | −166 | −146 | −155 | −165 | 2.84×10¹⁷ |
| 900 | 10¹⁷ | −0.372 | −195 | +165 | +145 | +361 | +397 | 4.71×10¹⁶ |
| 900 | 3×10¹⁷ | −0.371 | −196 | +164 | +144 | +361 | +397 | 4.70×10¹⁶ |
| 900 | 10¹⁸ | −0.370 | −200 | +160 | +141 | +359 | +396 | 4.65×10¹⁶ |
| 900 | 3×10¹⁸ | −0.367 | −212 | +151 | +131 | +353 | +394 | 4.50×10¹⁶ |
| 900 | 10¹⁹ | −0.356 | −248 | +116 | +97 | +327 | +382 | 4.08×10¹⁶ |
| 900 | 3×10¹⁹ | −0.325 | −308 | +28 | +13 | +221 | +317 | 3.34×10¹⁶ |
| 900 | 10²⁰ | −0.255 | −324 | −170 | −164 | −117 | 0 | 3.50×10¹⁶ |
| 900 | 3×10²⁰ | −0.170 | −260 | −266 | −239 | −247 | −221 | 7.49×10¹⁶ |
| 900 | 10²¹ | −0.067 | −158 | −202 | −165 | −180 | −180 | 2.18×10¹⁷ |

With four different tenths of the k-points left out of the fit, the mean S at 300 K and 10¹⁹ electrons per cm³ is −516.3, −516.4, −516.4 and −516.3.

### Limits

The error bar on a Seebeck coefficient from the bands alone is its largest change when a tenth of the k-points is left out of the fit. That covers the sampling alone, and not the functional or the model. Spin–orbit coupling is left out of F2-1, though heavy elements make up much of a band edge in the run that relaxed the cell, so that side's mass is uncertain. U − J is 2.3 eV on Cr d, as fixed by matching HSE06's moment in this compound; 1.2 eV on Ru d, as fixed by matching half of HSE06's gap in this compound. The moments were started parallel, which needn't be the lowest order, and the cell ended with 16.0 μB. That state is kept at every temperature. That parts the two spins' edges by 52 meV for holes and 32 meV for electrons. Once heat disorders the moments both spins would count alike, which can double a band's effective density of states and add up to (k/e) ln 2 to the size of its Seebeck coefficient. Any open shell's filling is the one in which the run settled, and wasn't compared with others. No power factor is given. Moments that heat has disordered would scatter the carriers and change their bands, which this calculation leaves out. The holes are so heavy that they may hop, and the Seebeck coefficient of a band then doesn't apply. The electrons are so heavy that they may hop, and the Seebeck coefficient of a band then doesn't apply. The bands are taken as rigid, and as they are at 0 K. Whether the crystal can be doped so far, or survives these temperatures, isn't decided here.
